# Field gradients at the nuclei: ErAs3O9, polymorph S2

The nominal charges in ErAs3O9 are Er +3, As +5 and O -2.

A nucleus with a spin above 1/2 isn't spherical, so its energy depends on its direction in the gradient of the electric field at its site. That gradient is a traceless tensor, zero at a cubic site, and comes mostly from the atom's own p and d electrons close to the nucleus. It is therefore a sensitive mark of how a site is bonded. Its principal values are ordered so that |Vxx| ≤ |Vyy| ≤ |Vzz|, and it is described by Vzz and the asymmetry η = |Vxx − Vyy|/|Vzz|. The sign of Vzz means little where η is near 1.

VASP finds the tensor from the all-electron density that the PAW method rebuilds inside each atom. The structures are held as they were relaxed in r²SCAN+rVV10, and the dispersion term, which hardly touches the density, is left out here. Each run is made in r²SCAN and again in LAK, a meta-GGA of another design, and the difference is the error bar. Each functional has its own zero of total energy, so the two energies can't be compared. The bar shows how far a value hangs on the functional, and leaves out the error of the structure, vibrations and spin–orbit coupling. Like atoms' values are averaged. A gradient under 0.005×10²¹ V/m² is within the numerical noise, and gets no η or coupling.

The coupling C_Q = eQVzz/h sets the levels of H = h C_Q [3Iz² − I(I + 1) + η(Ix² − Iy²)]/(4I(2I − 1)), whose transitions in no magnetic field are the lines of quadrupole resonance. Nuclear constants, which are inputs: ¹⁷O, spin 5/2, Q = -25.6 mb; ⁷⁵As, spin 3/2, Q = 311 mb.

Polymorph S2 has the space group P-3m1 and 26 atoms in its cell. The 4f shell of Er is frozen in the core, without spin.

For reference, As2O5 and ErAsO4 are relaxed in the same way and put through the same calculation. They made up the lowest mixture of competing phases at 0 K in the learned potential of the structure search. DFT may favour another mixture, so a sample that split could hold other phases, with other spectra.

Values at Er are in VASP's tables but aren't used, since they hang on shells that this calculation treats poorly.

## ErAs3O9, polymorph S2

Within 0.02 Å its space group is P-3m1, and its cell of 26 atoms has these vectors in Å, which fix x, y and z: a₁ = (0.0000, 0.0000, 4.8709); a₂ = (8.3535, 0.0000, 0.0000); a₃ = (-4.1768, 7.2344, 0.0000). Each atom's number in VASP's tables for this cell (a supercell has its own), its site and its fractional coordinates are:

```
  1 O1    0.29047 0.54198 0.45802
  2 O1    0.29047 0.91604 0.45802
  3 O1    0.29047 0.54198 0.08396
  4 O2    0.70974 0.12768 0.87232
  5 O2    0.70974 0.74464 0.87232
  6 O2    0.70974 0.12768 0.25536
  7 O3    0.71508 0.78770 0.21230
  8 O3    0.71508 0.42459 0.21230
  9 O3    0.71508 0.78770 0.57540
 10 O2    0.29026 0.87232 0.12768
 11 O2    0.29026 0.25536 0.12768
 12 O2    0.29026 0.87232 0.74464
 13 O3    0.28492 0.57540 0.78770
 14 O3    0.28492 0.21230 0.42459
 15 O3    0.28492 0.21230 0.78770
 16 O1    0.70953 0.45802 0.54198
 17 O1    0.70953 0.08396 0.54198
 18 O1    0.70953 0.45802 0.91604
 19 As1   0.50000 0.67171 0.67171
 20 As1   0.50000 0.00000 0.32829
 21 As1   0.50000 0.32829 0.00000
 22 As1   0.50000 0.67171 0.00000
 23 As1   0.50000 0.32829 0.32829
 24 As1   0.50000 0.00000 0.67171
 25 Er1   0.00517 0.66667 0.33333
 26 Er1   0.99483 0.33333 0.66667
```

| Site | Atoms in the cell | Neighbours (within 1.2 times either atom's nearest, as they are or scaled by covalent radii, with no atom but hydrogen between; a cation among anions lists only those) |
| --- | --- | --- |
| O1 | 6 | 2 As at 1.86 Å; 1 Er at 2.28 Å |
| O2 | 6 | 2 As at 1.79 Å |
| O3 | 6 | 2 As at 1.86 Å; 1 Er at 2.25 Å |
| As1 | 6 | 6 O at 1.79–1.86 Å |
| Er1 | 2 | 6 O at 2.25–2.28 Å |

The main run is in r²SCAN, on a 5×3×3 mesh of k-points. Its settings, its last cycles and its gradients are:

```
ENCUT = 600
LASPH = True
EDIFF = 5.199999999999999e-06
ISMEAR = 0
SIGMA = 0.03
METAGGA = R2SCAN
LEFG = True

       N       E                     dE             d eps       ncg     rms          rms(c)
DAV:   6    -0.312203327218E+03   -0.43568E-04   -0.41156E-04  4560   0.129E-01    0.185E-02
DAV:   7    -0.312203344695E+03   -0.17477E-04   -0.39272E-05  3816   0.470E-02    0.932E-03
DAV:   8    -0.312203345170E+03   -0.47507E-06   -0.48939E-06  2352   0.294E-02
   1 F= -.31220335E+03 E0= -.31220335E+03  d E =-.113621E-30

Electric field gradients (V/A^2)
---------------------------------------------------------------------
 ion       V_xx      V_yy      V_zz      V_xy      V_xz      V_yz
---------------------------------------------------------------------
   1     -28.840    50.809   -21.969    68.987   -48.489    27.997
   2     -28.842    50.817   -21.975   -69.051    48.490    27.997
   3      90.705   -68.732   -21.973    -0.027     0.000   -55.992
   4     -49.852    68.347   -18.495   102.367   -41.645    24.042
   5     -49.848    68.311   -18.463  -102.361    41.645    24.043
   6     127.437  -108.965   -18.473    -0.014    -0.001   -48.088
   7     -24.261    55.734   -31.473    69.313   -56.115    32.397
   8     -24.268    55.751   -31.483   -69.313    56.114    32.397
   9      95.792   -64.314   -31.478     0.010    -0.001   -64.795
  10     -49.853    68.348   -18.495   102.366   -41.644    24.045
  11     -49.848    68.312   -18.464  -102.360    41.645    24.045
  12     127.438  -108.965   -18.472    -0.015     0.001   -48.087
  13     -24.269    55.752   -31.483   -69.313    56.114    32.398
  14      95.791   -64.313   -31.478     0.009     0.001   -64.795
  15     -24.262    55.735   -31.473    69.312   -56.114    32.398
  16     -28.839    50.808   -21.969    68.987   -48.490    27.995
  17     -28.842    50.816   -21.974   -69.051    48.490    27.996
  18      90.705   -68.732   -21.973    -0.027    -0.001   -55.992
  19      -7.591   -10.797    18.388    -2.776    40.761   -23.533
  20      -7.592   -10.798    18.390     2.775   -40.761   -23.534
  21     -12.400    -5.990    18.390    -0.001     0.000    47.067
  22     -12.401    -5.990    18.390    -0.000    -0.000    47.067
  23      -7.592   -10.796    18.388    -2.775    40.761   -23.533
  24      -7.592   -10.798    18.390     2.776   -40.761   -23.533
  25      53.717    53.717  -107.434    -0.000    -0.000     0.000
  26      53.717    53.717  -107.434    -0.000    -0.000     0.000
```

For an error bar it is repeated in LAK, on a 5×3×3 mesh of k-points. Its settings, its last cycles and its gradients are:

```
ENCUT = 600
LASPH = True
EDIFF = 5.199999999999999e-06
ISMEAR = 0
SIGMA = 0.03
METAGGA = LAK
LEFG = True

       N       E                     dE             d eps       ncg     rms          rms(c)
DAV:   8     0.516042713423E+02   -0.67085E-04   -0.40559E-05  3360   0.599E-02    0.551E-03
DAV:   9     0.516042846587E+02    0.13316E-04   -0.49632E-06  2376   0.318E-02    0.455E-03
DAV:  10     0.516042808931E+02   -0.37655E-05   -0.19009E-06  2328   0.206E-02
   1 F= 0.51604281E+02 E0= 0.51604281E+02  d E =-.343894E-33

Electric field gradients (V/A^2)
---------------------------------------------------------------------
 ion       V_xx      V_yy      V_zz      V_xy      V_xz      V_yz
---------------------------------------------------------------------
   1     -29.164    49.172   -20.009    67.848   -47.921    27.668
   2     -29.166    49.178   -20.012   -67.899    47.921    27.669
   3      88.397   -68.386   -20.011    -0.021     0.000   -55.335
   4     -49.183    65.429   -16.246    99.261   -42.071    24.288
   5     -49.180    65.399   -16.219   -99.256    42.071    24.289
   6     122.729  -106.501   -16.227    -0.012    -0.001   -48.580
   7     -24.766    53.415   -28.649    67.737   -55.270    31.909
   8     -24.772    53.429   -28.657   -67.737    55.270    31.910
   9      92.557   -63.904   -28.653     0.009    -0.001   -63.820
  10     -49.185    65.431   -16.246    99.260   -42.070    24.291
  11     -49.180    65.399   -16.219   -99.255    42.071    24.291
  12     122.729  -106.502   -16.227    -0.013     0.001   -48.579
  13     -24.773    53.430   -28.657   -67.737    55.270    31.911
  14      92.556   -63.904   -28.653     0.008     0.001   -63.820
  15     -24.767    53.416   -28.649    67.737   -55.269    31.911
  16     -29.163    49.171   -20.009    67.849   -47.922    27.666
  17     -29.165    49.178   -20.012   -67.899    47.922    27.667
  18      88.397   -68.386   -20.011    -0.021    -0.001   -55.336
  19      -8.740   -11.544    20.283    -2.428    41.700   -24.075
  20      -8.741   -11.545    20.285     2.427   -41.700   -24.075
  21     -12.945    -7.340    20.286    -0.001     0.000    48.151
  22     -12.946    -7.340    20.286    -0.000    -0.000    48.151
  23      -8.740   -11.543    20.283    -2.427    41.700   -24.075
  24      -8.741   -11.544    20.286     2.428   -41.700   -24.075
  25      59.666    59.666  -119.332    -0.000    -0.000     0.000
  26      59.666    59.666  -119.332    -0.000    -0.000     0.000
```

At As1, atom 19 of the table, the tensor's principal values are -12.40, -42.42 and 54.82 V/Å². As 1 V/Å² is 10²⁰ V/m², Vzz = 5.482×10²¹ V/m², and η = |-1.240 − (-4.242)|/5.482 = 0.55. Its coupling is C_Q = eQVzz/h = 0.02418 × (311) × (5.482) = 41.224 MHz.

| Site | Atoms | Vzz (10²¹ V/m²) | η |
| --- | --- | --- | --- |
| O1 | 6 | -10.601 ± 0.144 | 0.71 ± 0.02 |
| O2 | 6 | -12.974 ± 0.207 | 0.96 ± 0.04 |
| O3 | 6 | -11.473 ± 0.225 | 0.67 ± 0.02 |
| As1 | 6 | +5.482 ± 0.175 | 0.55 ± 0.01 |

| Site | Nucleus | C_Q (MHz) | Lines with no applied or hyperfine field (MHz) |
| --- | --- | --- | --- |
| O1 | ¹⁷O | +6.56 ± 0.09 | 1.42, 1.82 |
| O2 | ¹⁷O | +8.03 ± 0.13 | 2.08, 2.14 |
| O3 | ¹⁷O | +7.10 ± 0.14 | 1.49, 1.98 |
| As1 | ⁷⁵As | +41.2 ± 1.3 | 21.6 |

## As2O5, a competing phase

Within 0.02 Å its space group is P212121, and its cell of 28 atoms has these vectors in Å, which fix x, y and z: a₁ = (4.6411, 0.0000, 0.0000); a₂ = (0.0000, 8.4100, 0.0000); a₃ = (0.0000, 0.0000, 8.6864). Each atom's number in VASP's tables for this cell (a supercell has its own), its site and its fractional coordinates are:

```
  1 O1    0.55052 0.50324 0.97580
  2 O1    0.05052 0.99676 0.02420
  3 O1    0.44948 0.00324 0.52420
  4 O1    0.94948 0.49676 0.47580
  5 O2    0.71567 0.72177 0.75026
  6 O2    0.21567 0.77823 0.24974
  7 O2    0.28433 0.22177 0.74974
  8 O2    0.78433 0.27823 0.25026
  9 O3    0.41094 0.31975 0.46427
 10 O3    0.91094 0.18025 0.53572
 11 O3    0.58906 0.81975 0.03572
 12 O3    0.08906 0.68025 0.96427
 13 O4    0.65071 0.61509 0.25153
 14 O4    0.15071 0.88491 0.74847
 15 O4    0.34929 0.11509 0.24847
 16 O4    0.84929 0.38491 0.75153
 17 O5    0.18670 0.47784 0.17447
 18 O5    0.68670 0.02216 0.82553
 19 O5    0.81330 0.97784 0.32553
 20 O5    0.31330 0.52216 0.67447
 21 As1   0.38821 0.03105 0.71565
 22 As1   0.88821 0.46895 0.28435
 23 As1   0.61179 0.53105 0.78435
 24 As1   0.11179 0.96895 0.21565
 25 As2   0.38022 0.65330 0.09880
 26 As2   0.88022 0.84670 0.90120
 27 As2   0.61978 0.15330 0.40120
 28 As2   0.11978 0.34670 0.59880
```

| Site | Atoms in the cell | Neighbours (within 1.2 times either atom's nearest, as they are or scaled by covalent radii, with no atom but hydrogen between; a cation among anions lists only those) |
| --- | --- | --- |
| O1 | 4 | 2 As at 1.70–1.83 Å |
| O2 | 4 | 2 As at 1.70–1.85 Å |
| O3 | 4 | 2 As at 1.79–1.80 Å |
| O4 | 4 | 2 As at 1.68–1.85 Å |
| O5 | 4 | 2 As at 1.68–1.85 Å |
| As1 | 4 | 4 O at 1.68–1.70 Å |
| As2 | 4 | 6 O at 1.79–1.85 Å |

The main run is in r²SCAN, on a 5×3×3 mesh of k-points. Its settings, its last cycles and its gradients are:

```
ENCUT = 600
LASPH = True
EDIFF = 5.6e-06
ISMEAR = 0
SIGMA = 0.03
METAGGA = R2SCAN
LEFG = True

       N       E                     dE             d eps       ncg     rms          rms(c)
DAV:   6    -0.271717910427E+03   -0.34366E-04   -0.20454E-04  4440   0.107E-01    0.176E-02
DAV:   7    -0.271717946727E+03   -0.36299E-04   -0.40850E-05  4120   0.381E-02    0.935E-03
DAV:   8    -0.271717943763E+03    0.29640E-05   -0.12643E-05  2680   0.347E-02
   1 F= -.27171794E+03 E0= -.27171794E+03  d E =-.562997E-35

Electric field gradients (V/A^2)
---------------------------------------------------------------------
 ion       V_xx      V_yy      V_zz      V_xy      V_xz      V_yz
---------------------------------------------------------------------
   1     -96.613   -29.867   126.480   -52.840   -62.876    24.358
   2     -96.613   -29.867   126.480    52.840    62.876    24.358
   3     -96.613   -29.867   126.480    52.840   -62.876   -24.358
   4     -96.613   -29.867   126.480   -52.840    62.876   -24.358
   5     -90.604   114.942   -24.338    83.732    42.445    18.543
   6     -90.604   114.942   -24.338   -83.732   -42.445    18.543
   7     -90.604   114.942   -24.338   -83.732    42.445   -18.543
   8     -90.604   114.942   -24.338    83.732   -42.445   -18.543
   9      22.840    12.526   -35.365   -80.858  -117.507    35.399
  10      22.840    12.526   -35.365    80.858   117.507    35.399
  11      22.840    12.526   -35.365    80.858  -117.507   -35.399
  12      22.840    12.526   -35.365   -80.858   117.507   -35.399
  13      23.091    12.995   -36.086  -115.581    90.250   -19.698
  14      23.091    12.995   -36.086   115.581   -90.250   -19.698
  15      23.091    12.995   -36.086   115.581    90.250    19.698
  16      23.091    12.995   -36.086  -115.581   -90.250    19.698
  17      49.542    -7.478   -42.064    50.656  -124.866   -35.096
  18      49.542    -7.478   -42.064   -50.656   124.866   -35.096
  19      49.542    -7.478   -42.064   -50.656  -124.866    35.096
  20      49.542    -7.478   -42.064    50.656   124.866    35.096
  21      -6.708    -0.375     7.083   -10.604    -9.809    31.489
  22      -6.708    -0.375     7.083    10.604     9.809    31.489
  23      -6.708    -0.375     7.083    10.604    -9.809   -31.489
  24      -6.708    -0.375     7.083   -10.604     9.809   -31.489
  25     -13.602     2.671    10.932    -9.548     5.928    13.566
  26     -13.602     2.671    10.932     9.548    -5.928    13.566
  27     -13.602     2.671    10.932     9.548     5.928   -13.566
  28     -13.602     2.671    10.932    -9.548    -5.928   -13.566
```

For an error bar it is repeated in LAK, on a 5×3×3 mesh of k-points. Its settings, its last cycles and its gradients are:

```
ENCUT = 600
LASPH = True
EDIFF = 5.6e-06
ISMEAR = 0
SIGMA = 0.03
METAGGA = LAK
LEFG = True

       N       E                     dE             d eps       ncg     rms          rms(c)
DAV:  12    -0.253956214080E+02   -0.10223E-04   -0.25239E-06  2280   0.105E-02    0.512E-04
DAV:  13    -0.253956082452E+02    0.13163E-04   -0.10366E-06  2208   0.713E-03    0.296E-04
DAV:  14    -0.253956104806E+02   -0.22353E-05   -0.24373E-07  2184   0.449E-03
   1 F= -.25395610E+02 E0= -.25395610E+02  d E =-.324952E-36

Electric field gradients (V/A^2)
---------------------------------------------------------------------
 ion       V_xx      V_yy      V_zz      V_xy      V_xz      V_yz
---------------------------------------------------------------------
   1     -94.911   -27.680   122.591   -51.495   -60.883    23.500
   2     -94.911   -27.680   122.591    51.495    60.883    23.500
   3     -94.911   -27.680   122.591    51.495   -60.883   -23.500
   4     -94.911   -27.680   122.591   -51.495    60.883   -23.500
   5     -89.509   111.827   -22.318    81.378    40.932    17.955
   6     -89.509   111.827   -22.318   -81.378   -40.932    17.955
   7     -89.509   111.827   -22.318   -81.378    40.932   -17.955
   8     -89.509   111.827   -22.318    81.378   -40.932   -17.955
   9      22.357    12.372   -34.729   -79.478  -114.905    34.115
  10      22.357    12.372   -34.729    79.478   114.905    34.115
  11      22.357    12.372   -34.729    79.478  -114.905   -34.115
  12      22.357    12.372   -34.729   -79.478   114.905   -34.115
  13      22.206    12.780   -34.986  -112.747    87.172   -18.846
  14      22.206    12.780   -34.986   112.747   -87.172   -18.846
  15      22.206    12.780   -34.986   112.747    87.172    18.846
  16      22.206    12.780   -34.986  -112.747   -87.172    18.846
  17      48.050    -7.496   -40.554    49.114  -121.488   -33.649
  18      48.050    -7.496   -40.554   -49.114   121.488   -33.649
  19      48.050    -7.496   -40.554   -49.114  -121.488    33.649
  20      48.050    -7.496   -40.554    49.114   121.488    33.649
  21      -6.208    -0.953     7.161   -11.267   -10.715    33.482
  22      -6.208    -0.953     7.161    11.267    10.715    33.482
  23      -6.208    -0.953     7.161    11.267   -10.715   -33.482
  24      -6.208    -0.953     7.161   -11.267    10.715   -33.482
  25     -14.464     3.183    11.281    -8.929     7.307    14.327
  26     -14.464     3.183    11.281     8.929    -7.307    14.327
  27     -14.464     3.183    11.281     8.929     7.307   -14.327
  28     -14.464     3.183    11.281    -8.929    -7.307   -14.327
```

At As1, atom 21 of the table, the tensor's principal values are -11.07, -28.46 and 39.54 V/Å². As 1 V/Å² is 10²⁰ V/m², Vzz = 3.954×10²¹ V/m², and η = |-1.107 − (-2.846)|/3.954 = 0.44. Its coupling is C_Q = eQVzz/h = 0.02418 × (311) × (3.954) = 29.730 MHz.

| Site | Atoms | Vzz (10²¹ V/m²) | η |
| --- | --- | --- | --- |
| O1 | 4 | +15.088 ± 0.473 | 0.77 ± 0.01 |
| O2 | 4 | +15.062 ± 0.433 | 0.75 ± 0.01 |
| O3 | 4 | +16.368 ± 0.358 | 0.61 ± <0.01 |
| O4 | 4 | +16.589 ± 0.479 | 0.57 ± <0.01 |
| O5 | 4 | +15.949 ± 0.460 | 0.62 ± <0.01 |
| As1 | 4 | +3.954 ± 0.229 | 0.44 ± 0.03 |
| As2 | 4 | -2.213 ± 0.096 | 0.90 ± 0.02 |

| Site | Nucleus | C_Q (MHz) | Lines with no applied or hyperfine field (MHz) |
| --- | --- | --- | --- |
| O1 | ¹⁷O | -9.34 ± 0.29 | 2.11, 2.57 |
| O2 | ¹⁷O | -9.32 ± 0.27 | 2.07, 2.57 |
| O3 | ¹⁷O | -10.13 ± 0.22 | 2.04, 2.86 |
| O4 | ¹⁷O | -10.27 ± 0.30 | 2.01, 2.92 |
| O5 | ¹⁷O | -9.87 ± 0.28 | 2.00, 2.78 |
| As1 | ⁷⁵As | +29.73 ± 1.73 | 15.34 |
| As2 | ⁷⁵As | -16.64 ± 0.72 | 9.37 |

## ErAsO4, a competing phase

Within 0.02 Å its space group is I41/a, and its cell of 12 atoms has these vectors in Å, which fix x, y and z: a₁ = (0.0000, -4.9447, 0.0000); a₂ = (-4.9447, 0.0000, 0.0000); a₃ = (2.4724, -2.4724, -5.5256). Each atom's number in VASP's tables for this cell (a supercell has its own), its site and its fractional coordinates are:

```
  1 O1    0.72964 0.16773 0.84081
  2 O1    0.42955 0.67308 0.84081
  3 O1    0.07692 0.02036 0.34081
  4 O1    0.58227 0.32045 0.34081
  5 O1    0.02036 0.58227 0.65919
  6 O1    0.32045 0.07692 0.65919
  7 O1    0.67308 0.72964 0.15919
  8 O1    0.16773 0.42955 0.15919
  9 As1   0.50000 0.50000 0.00000
 10 As1   0.25000 0.25000 0.50000
 11 Er1   0.00000 0.00000 0.00000
 12 Er1   0.75000 0.75000 0.50000
```

| Site | Atoms in the cell | Neighbours (within 1.2 times either atom's nearest, as they are or scaled by covalent radii, with no atom but hydrogen between; a cation among anions lists only those) |
| --- | --- | --- |
| O1 | 8 | 1 As at 1.70 Å; 2 Er at 2.29–2.36 Å |
| As1 | 2 | 4 O at 1.70 Å |
| Er1 | 2 | 8 O at 2.29–2.36 Å |

The main run is in r²SCAN, on a 5×5×4 mesh of k-points. Its settings, its last cycles and its gradients are:

```
ENCUT = 600
LASPH = True
EDIFF = 2.4e-06
ISMEAR = 0
SIGMA = 0.03
METAGGA = R2SCAN
LEFG = True

       N       E                     dE             d eps       ncg     rms          rms(c)
DAV:   5    -0.176934564504E+03    0.12448E-03   -0.93410E-04  7828   0.267E-01    0.389E-02
DAV:   6    -0.176934560446E+03    0.40579E-05   -0.10679E-04  8588   0.134E-01    0.122E-02
DAV:   7    -0.176934562337E+03   -0.18909E-05   -0.18296E-05  6316   0.423E-02
   1 F= -.17693456E+03 E0= -.17693456E+03  d E =-.434708E-20

Electric field gradients (V/A^2)
---------------------------------------------------------------------
 ion       V_xx      V_yy      V_zz      V_xy      V_xz      V_yz
---------------------------------------------------------------------
   1      48.866   -33.404   -15.462   -79.566    76.131   -30.487
   2      48.865   -33.401   -15.465   -79.565   -76.131    30.488
   3     -33.402    48.866   -15.464    79.564    30.487    76.131
   4     -33.403    48.865   -15.462    79.564   -30.487   -76.131
   5      48.866   -33.404   -15.462   -79.566    76.131   -30.487
   6      48.865   -33.401   -15.465   -79.565   -76.131    30.488
   7     -33.402    48.866   -15.464    79.564    30.487    76.131
   8     -33.403    48.865   -15.462    79.564   -30.487   -76.131
   9     -23.648   -23.648    47.296    -0.001    -0.008     0.008
  10     -23.648   -23.648    47.296    -0.001    -0.008     0.008
  11       7.721     7.720   -15.441     0.000     0.002    -0.001
  12       7.721     7.720   -15.441     0.000     0.002    -0.001
```

For an error bar it is repeated in LAK, on a 5×5×4 mesh of k-points. Its settings, its last cycles and its gradients are:

```
ENCUT = 600
LASPH = True
EDIFF = 2.4e-06
ISMEAR = 0
SIGMA = 0.03
METAGGA = LAK
LEFG = True

       N       E                     dE             d eps       ncg     rms          rms(c)
DAV:   6     0.631917014995E+02   -0.87211E-05   -0.45073E-04  7660   0.164E-01    0.425E-02
DAV:   7     0.631917069410E+02    0.54415E-05   -0.73000E-05  8548   0.898E-02    0.990E-03
DAV:   8     0.631917078965E+02    0.95550E-06   -0.65226E-06  4436   0.307E-02
   1 F= 0.63191708E+02 E0= 0.63191708E+02  d E =-.370691E-13

Electric field gradients (V/A^2)
---------------------------------------------------------------------
 ion       V_xx      V_yy      V_zz      V_xy      V_xz      V_yz
---------------------------------------------------------------------
   1      48.153   -32.990   -15.162   -77.817    74.533   -30.046
   2      48.152   -32.987   -15.165   -77.817   -74.533    30.047
   3     -32.988    48.152   -15.164    77.816    30.046    74.533
   4     -32.989    48.152   -15.162    77.816   -30.046   -74.533
   5      48.153   -32.990   -15.162   -77.817    74.533   -30.046
   6      48.152   -32.987   -15.165   -77.817   -74.533    30.047
   7     -32.988    48.152   -15.164    77.816    30.046    74.533
   8     -32.989    48.152   -15.162    77.816   -30.046   -74.533
   9     -24.918   -24.918    49.836    -0.001    -0.008     0.008
  10     -24.918   -24.918    49.836    -0.001    -0.008     0.008
  11      10.372    10.372   -20.744     0.000     0.001    -0.001
  12      10.372    10.372   -20.744     0.000     0.001    -0.001
```

At As1, atom 9 of the table, the tensor's principal values are -23.65, -23.65 and 47.30 V/Å². As 1 V/Å² is 10²⁰ V/m², Vzz = 4.730×10²¹ V/m², and η = |-2.365 − (-2.365)|/4.730 = 0.00. Its coupling is C_Q = eQVzz/h = 0.02418 × (311) × (4.730) = 35.566 MHz.

| Site | Atoms | Vzz (10²¹ V/m²) | η |
| --- | --- | --- | --- |
| O1 | 8 | +13.969 ± 0.278 | 0.24 ± <0.01 |
| As1 | 2 | +4.730 ± 0.254 | 0.00 ± <0.01 |

| Site | Nucleus | C_Q (MHz) | Lines with no applied or hyperfine field (MHz) |
| --- | --- | --- | --- |
| O1 | ¹⁷O | -8.65 ± 0.17 | 1.38, 2.56 |
| As1 | ⁷⁵As | +35.6 ± 1.9 | 17.8 |

## Pictures

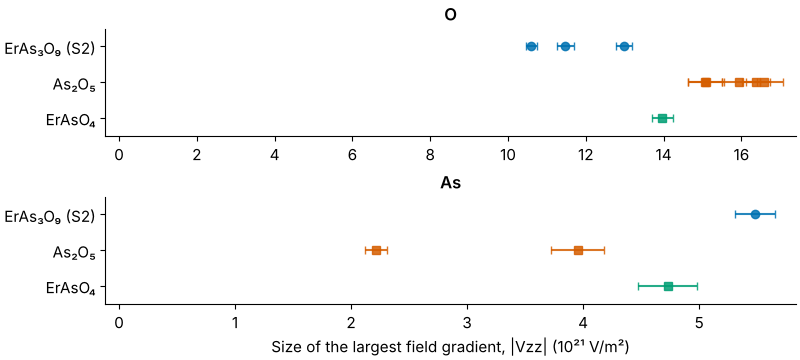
The size of the largest principal field gradient, |Vzz|, at each site of ErAs3O9 (S2), as circles, and of its competing phases, as squares, in VASP's r²SCAN. A bar is the change to LAK. Each element has its own scale.

## Wall times

Each is the whole time from the start to the converged result. Like runs can differ several times over from one machine to another.

```
VASP, r²SCAN, field gradients, ErAs3O9 (S2), 26 atoms, 600 eV, 5×3×3 k-points: 3.3 min on 16 virtual CPU cores (Intel(R) Xeon(R) Processor @ 2.80GHz)
VASP, LAK, field gradients, ErAs3O9 (S2), 26 atoms, 600 eV, 5×3×3 k-points: 3.7 min on 16 virtual CPU cores (Intel(R) Xeon(R) Processor)
VASP, r²SCAN, field gradients, As2O5, 28 atoms, 600 eV, 5×3×3 k-points: 3.7 min on 16 virtual CPU cores (Intel(R) Xeon(R) Processor)
VASP, LAK, field gradients, As2O5, 28 atoms, 600 eV, 5×3×3 k-points: 4.8 min on 16 virtual CPU cores (AMD EPYC)
VASP, r²SCAN, field gradients, ErAsO4, 12 atoms, 600 eV, 5×5×4 k-points: 0.93 min on 16 virtual CPU cores (Intel(R) Xeon(R) Processor)
VASP, LAK, field gradients, ErAsO4, 12 atoms, 600 eV, 5×5×4 k-points: 2.3 min on 16 virtual CPU cores (Intel(R) Xeon(R) Processor)
```

## Warnings and later runs

These are from the report's output for this calculation, and apply here too.

Warning: VASP freezes the atoms' inner shells, so their response is missing from its field gradients, and from their ±. In tests with a second program, our DFT code, freezing them usually left the gradients too small at As, often by more than such a ±. Any quadrupole coupling, splitting or resonance there would share that error.

Further known sources of error: the PAW files or their frozen cores.
